# The electronic structure of Y12ZnSn4, state by state (part 1 of 2)

Y12ZnSn4 is treated as an alloy, with no charges. A search with a learned interatomic potential found its low states, of which a few were chosen to stand for the rest. The states were relaxed in DFT (VASP 6.6.1, r²SCAN+rVV10, PAW, a cutoff of 600 eV, no spin-orbit coupling and no U), keeping their symmetry. They were picked by the potential's energies, as the lowest states of the close polymorphs and of some unlike ones, with samples of the orderings, so some low states are left out. The relaxations used a coarser k-mesh than the final energies and bands. A structure is given by its space group, its conventional cell in Å and degrees, and one atom of each site, with its Wyckoff position and fractional coordinates. Wave vectors and meshes refer to the primitive cell that was calculated, which isn't always the one printed. An atom's neighbours are those within 1.2 times the distance of its nearest, with each distance scaled by the two atoms' covalent radii, and any within the sum of those radii.

F1-1, one ordering of polymorph F1, has 17 atoms in the cell that was calculated.
Its relaxation, from the learned potential's structure, with the volume in Å³/atom, the pressure in GPa, the largest force in eV/Å and the energy in meV/atom above the last step's:
28.369 +0.89 0.170 +2.20
28.940 -0.25 0.183 +1.41
28.779 0.00 0.037 +0.08
28.770 +0.03 0.006 0.00
Relaxed:
C2/m; a 14.139, b 9.760, c 8.081, α 90.0, β 118.7, γ 90.0
Y 8j 0.790 0.311 0.733
Y 8j 0.055 0.675 0.738
Y 4i 0.580 0.500 0.392
Y 4i 0.310 0.500 0.014
Zn 2b 0.000 0.500 0.000
Sn 4g 0.000 0.159 0.000
Sn 4i 0.176 0.500 0.557
Y has 11 to 13 neighbours at 3.05–3.93 Å; Zn has 8 neighbours at 3.10–3.28 Å (uncounted ones from 3.33, among them Sn); Sn has 8 or 10 neighbours at 3.05–3.43 Å (uncounted ones from 3.11, among them Zn/Sn).

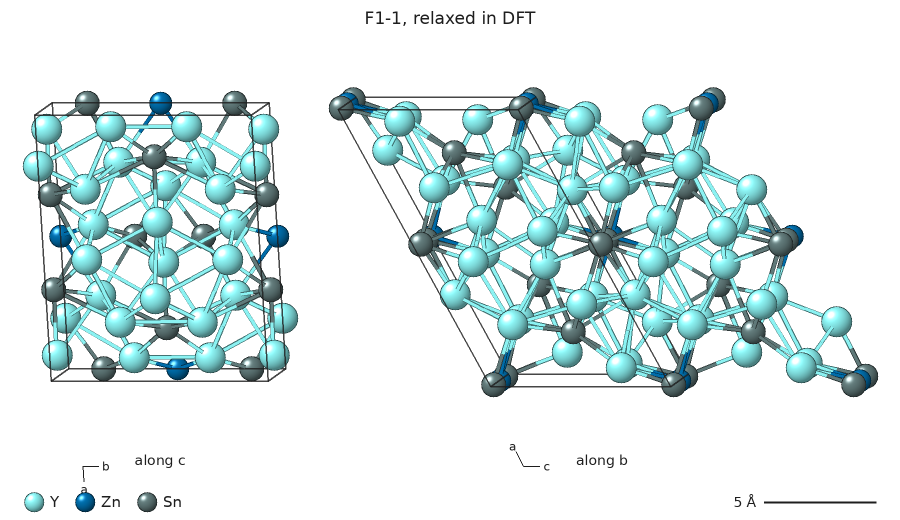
F1-1, relaxed in DFT, seen along c (left) and along b (right), with its conventional cell outlined.

Volume 28.77 Å³/atom. Energy 0.0 meV/atom above DFT's lowest, where the learned potential had 0.0 above its own lowest of these.
On the final k-mesh, 5×5×5, the largest force is 0.024 eV/Å.
It is a metal, with 0.837 states per eV and atom at the Fermi level, whose weight in the atoms' spheres is 72% Y d, 16% Y p and 4% Sn p.
The relaxation and the bands in r²SCAN+rVV10 took 1073 s on 16 CPU cores (AMD EPYC).
The bands nearest the Fermi level, in eV from it:
Γ: -0.99 -0.70 -0.47 -0.36 -0.33 -0.10 -0.08 -0.08 0.31 0.45 0.48 0.57 0.83 0.90 1.09 1.15
C: -0.68 -0.59 -0.54 -0.45 -0.37 -0.10 -0.06 0.23 0.34 0.49 0.68 0.68 0.72 0.92 1.19 1.21
C_2: -0.68 -0.59 -0.54 -0.45 -0.37 -0.10 -0.06 0.23 0.34 0.49 0.68 0.68 0.72 0.92 1.19 1.21
Y_2: -0.68 -0.65 -0.57 -0.40 -0.25 -0.21 -0.10 0.22 0.45 0.51 0.58 0.62 0.75 0.95 1.26 1.32
M_2: -0.88 -0.73 -0.47 -0.45 -0.34 -0.17 -0.08 0.07 0.36 0.40 0.49 0.51 0.73 0.94 1.24 1.36
D: -0.64 -0.54 -0.51 -0.46 -0.34 -0.24 -0.15 0.04 0.14 0.54 0.62 0.84 0.85 0.87 0.96 1.24
D_2: -0.64 -0.54 -0.51 -0.46 -0.34 -0.24 -0.15 0.04 0.14 0.54 0.62 0.84 0.85 0.87 0.96 1.24
A: -0.81 -0.77 -0.51 -0.50 -0.40 -0.33 -0.07 0.02 0.12 0.48 0.49 0.71 0.84 1.03 1.18 1.21
L_2: -0.67 -0.60 -0.50 -0.35 -0.33 -0.17 -0.14 -0.06 0.21 0.45 0.61 0.79 0.93 0.95 1.04 1.08
V_2: -0.80 -0.58 -0.55 -0.36 -0.27 -0.09 0.00 0.12 0.35 0.50 0.64 0.74 0.81 0.92 0.95 1.12
0.5 of the way from Γ to C: -0.86 -0.73 -0.53 -0.41 -0.25 -0.06 -0.05 0.33 0.40 0.60 0.62 0.72 0.77 0.84 0.95 0.95
0.5 of the way from C_2 to Y_2: -0.68 -0.64 -0.57 -0.41 -0.30 -0.17 -0.09 0.22 0.42 0.48 0.63 0.64 0.74 0.94 1.24 1.28
0.5 of the way from Y_2 to Γ: -0.92 -0.63 -0.53 -0.46 -0.40 -0.17 -0.06 0.15 0.21 0.51 0.60 0.61 0.80 0.86 1.17 1.24
0.5 of the way from Γ to M_2: -1.01 -0.87 -0.44 -0.44 -0.32 -0.18 -0.14 0.09 0.24 0.38 0.54 0.70 0.75 0.98 1.09 1.09
0.5 of the way from M_2 to D: -0.70 -0.57 -0.46 -0.45 -0.39 -0.23 0.01 0.02 0.27 0.32 0.50 0.66 0.75 0.93 1.14 1.24
0.5 of the way from D_2 to A: -0.83 -0.53 -0.53 -0.45 -0.38 -0.24 -0.07 -0.02 0.09 0.40 0.57 0.75 0.81 0.97 1.06 1.25
0.5 of the way from A to Γ: -0.74 -0.73 -0.47 -0.44 -0.34 -0.18 -0.12 0.00 0.21 0.38 0.43 0.69 0.79 0.86 1.14 1.17
0.5 of the way from L_2 to Γ: -0.81 -0.63 -0.49 -0.36 -0.28 -0.22 -0.07 0.04 0.21 0.41 0.52 0.74 0.80 0.89 1.03 1.18
0.5 of the way from Γ to V_2: -0.78 -0.70 -0.56 -0.40 -0.23 -0.13 -0.03 0.11 0.21 0.54 0.60 0.69 0.78 0.84 1.07 1.13
The density of states per eV and atom, smeared by 0.1 eV, against the energy in eV from the Fermi level. An orbital's share counts only what lies in the atoms' spheres. Energies with no states are left out. Columns: total, Zn d, Y s, Y p, Y d, Sn s, Sn p.
-8.0: 0.12 0.00 0.01 0.00 0.00 0.04 0.00
-7.8: 0.40 0.01 0.01 0.02 0.01 0.13 0.00
-7.6: 0.46 0.03 0.01 0.02 0.02 0.16 0.00
-7.4: 0.59 0.14 0.01 0.03 0.02 0.16 0.00
-7.2: 1.29 1.07 0.01 0.01 0.01 0.07 0.00
-7.0: 1.56 1.39 0.00 0.01 0.01 0.04 0.00
-6.8: 0.27 0.17 0.00 0.01 0.00 0.03 0.00
-6.6: 0.01 0.01 0.00 0.00 0.00 0.00 0.00
-5.2: 0.03 0.00 0.00 0.00 0.00 0.00 0.00
-5.0: 0.18 0.00 0.01 0.01 0.01 0.00 0.01
-4.8: 0.15 0.00 0.01 0.01 0.01 0.00 0.01
-4.6: 0.16 0.00 0.01 0.01 0.01 0.01 0.01
-4.4: 0.07 0.00 0.00 0.00 0.01 0.00 0.00
-4.2: 0.05 0.00 0.01 0.00 0.00 0.00 0.01
-4.0: 0.11 0.00 0.02 0.01 0.00 0.00 0.01
-3.8: 0.19 0.00 0.03 0.01 0.01 0.00 0.03
-3.6: 0.50 0.00 0.07 0.03 0.04 0.00 0.08
-3.4: 0.52 0.00 0.06 0.04 0.04 0.00 0.09
-3.2: 0.52 0.00 0.06 0.04 0.05 0.00 0.09
-3.0: 0.42 0.00 0.05 0.03 0.04 0.00 0.07
-2.8: 0.35 0.00 0.03 0.03 0.04 0.00 0.06
-2.6: 0.53 0.00 0.04 0.05 0.07 0.00 0.09
-2.4: 0.55 0.00 0.04 0.06 0.08 0.00 0.10
-2.2: 0.52 0.00 0.03 0.06 0.08 0.00 0.10
-2.0: 0.65 0.00 0.03 0.07 0.12 0.00 0.13
-1.8: 0.79 0.00 0.02 0.09 0.16 0.00 0.16
-1.6: 0.77 0.00 0.03 0.09 0.17 0.00 0.14
-1.4: 0.82 0.00 0.03 0.10 0.18 0.00 0.12
-1.2: 0.66 0.00 0.03 0.09 0.16 0.00 0.06
-1.0: 0.64 0.00 0.03 0.09 0.17 0.00 0.04
-0.8: 0.78 0.00 0.03 0.11 0.23 0.00 0.04
-0.6: 1.02 0.00 0.02 0.14 0.34 0.00 0.05
-0.4: 1.06 0.00 0.02 0.13 0.40 0.00 0.03
-0.2: 0.98 0.00 0.01 0.11 0.41 0.00 0.02
0.0: 0.85 0.00 0.01 0.08 0.37 0.00 0.02
0.2: 0.66 0.00 0.01 0.06 0.30 0.00 0.02
0.4: 0.68 0.00 0.01 0.06 0.32 0.00 0.02
0.6: 0.98 0.00 0.02 0.08 0.49 0.00 0.02
0.8: 1.08 0.00 0.02 0.09 0.56 0.00 0.02
1.0: 0.93 0.00 0.02 0.08 0.48 0.00 0.02
1.2: 1.12 0.00 0.02 0.09 0.60 0.00 0.02
1.4: 1.09 0.00 0.02 0.08 0.60 0.00 0.02
1.6: 1.02 0.00 0.01 0.08 0.56 0.00 0.02
1.8: 0.98 0.00 0.01 0.07 0.56 0.00 0.02
2.0: 1.02 0.00 0.01 0.07 0.60 0.00 0.02
2.2: 0.90 0.00 0.01 0.07 0.54 0.00 0.02
2.4: 0.72 0.00 0.01 0.05 0.43 0.00 0.01

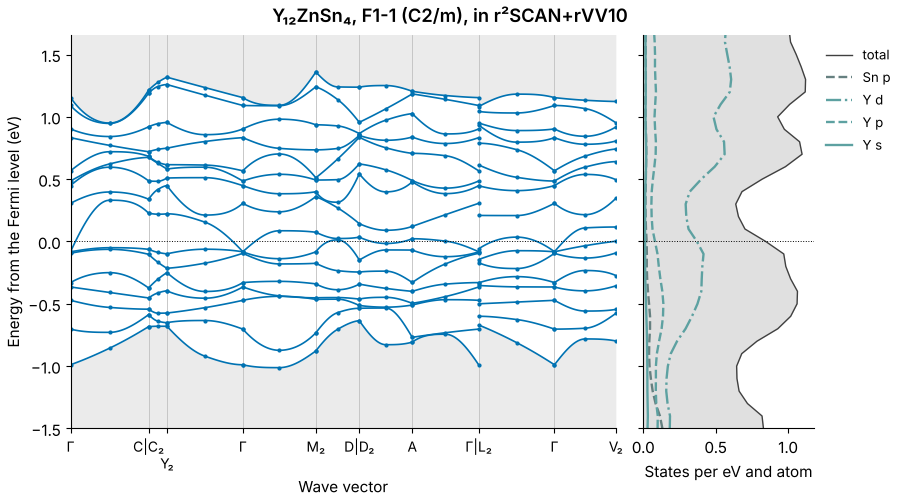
Bands and density of states of F1-1, in its cell of 17 atoms. It is a metal. Dots are calculated levels and lines join them in order of energy; only 16 bands round the Fermi level were kept, and any others lie in the grey areas.

F1-3, an ordering of polymorph F1, has 34 atoms in the cell that was calculated.
Its relaxation, from the learned potential's structure, with the volume in Å³/atom, the pressure in GPa, the largest force in eV/Å and the energy in meV/atom above the last step's:
28.322 +0.83 0.182 +2.16
28.893 -0.29 0.189 +1.35
28.728 -0.02 0.039 +0.08
28.722 +0.01 0.012 0.00
Relaxed:
C2; a 15.642, b 9.726, c 14.041, α 90.0, β 113.9, γ 90.0
Y 4c 0.863 0.309 0.577
Y 4c 0.127 0.811 0.929
Y 4c 0.362 0.184 0.309
Y 4c 0.121 0.820 0.178
Y 4c 0.694 0.503 0.612
Y 4c 0.359 0.823 0.309
Y 4c 0.863 0.694 0.575
Y 4c 0.635 0.690 0.925
Y 4c 0.010 0.002 0.699
Y 4c 0.627 0.673 0.183
Y 4c 0.305 0.001 0.881
Y 4c 0.996 0.503 0.802
Zn 2a 0.000 0.646 0.000
Zn 2a 0.000 0.000 0.000
Sn 4c 0.278 0.000 0.102
Sn 4c 0.215 0.000 0.394
Sn 2a 0.500 0.851 0.000
Sn 2b 0.500 0.663 0.500
Sn 2b 0.500 0.002 0.500
Sn 2b 0.500 0.343 0.500
Y has 11 to 13 neighbours at 2.98–3.98 Å; Zn has 8 or 9 neighbours at 2.87–3.28 Å; Sn has 8 to 10 neighbours at 2.87–3.52 Å (uncounted ones from 3.30).

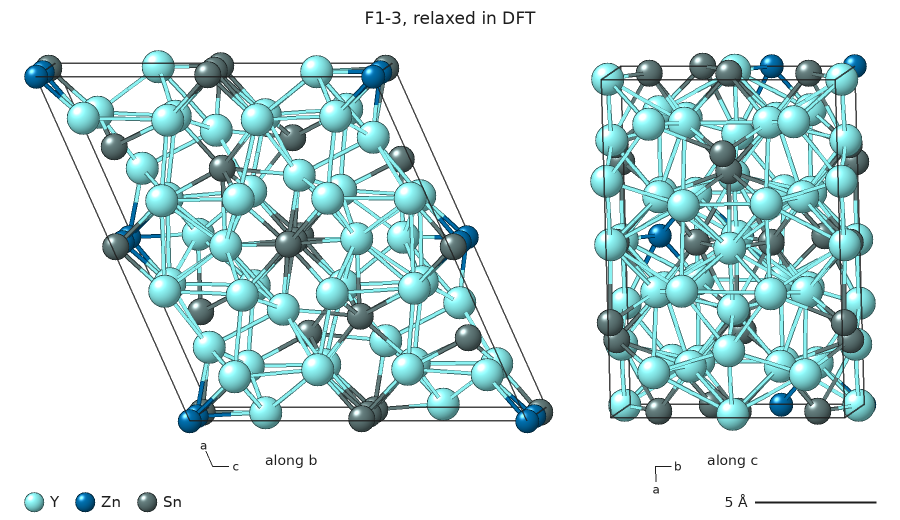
F1-3, relaxed in DFT, seen along b (left) and along c (right), with its conventional cell outlined.

Volume 28.72 Å³/atom. Energy +3.9 meV/atom above DFT's lowest, where the learned potential had +5.4 above its own lowest of these.
On the final k-mesh, 5×4×3, the largest force is 0.037 eV/Å.
It is a metal, with 0.817 states per eV and atom at the Fermi level, whose weight in the atoms' spheres is 71% Y d, 16% Y p and 4% Sn p.
The relaxation and the bands in r²SCAN+rVV10 took 15239 s on 16 CPU cores (Intel(R) Xeon(R) Processor).
The density of states per eV and atom, smeared by 0.1 eV, against the energy in eV from the Fermi level. An orbital's share counts only what lies in the atoms' spheres. Energies with no states are left out. Columns: total, Zn d, Y s, Y p, Y d, Sn s, Sn p.
-8.0: 0.14 0.00 0.00 0.01 0.00 0.05 0.00
-7.8: 0.34 0.01 0.01 0.02 0.01 0.12 0.00
-7.6: 0.52 0.02 0.01 0.03 0.02 0.19 0.00
-7.4: 0.39 0.05 0.00 0.02 0.01 0.13 0.00
-7.2: 1.15 1.04 0.00 0.01 0.01 0.03 0.00
-7.0: 1.67 1.52 0.00 0.01 0.01 0.03 0.00
-6.8: 0.23 0.17 0.00 0.00 0.00 0.02 0.00
-6.6: 0.05 0.00 0.00 0.00 0.00 0.02 0.00
-6.4: 0.07 0.00 0.00 0.00 0.00 0.03 0.00
-6.2: 0.03 0.00 0.00 0.00 0.00 0.01 0.00
-5.6: 0.03 0.00 0.00 0.00 0.00 0.00 0.00
-5.4: 0.13 0.00 0.01 0.01 0.01 0.00 0.00
-5.2: 0.10 0.00 0.01 0.01 0.00 0.00 0.00
-5.0: 0.04 0.00 0.00 0.00 0.00 0.00 0.00
-4.8: 0.06 0.00 0.00 0.00 0.00 0.00 0.00
-4.6: 0.05 0.00 0.00 0.00 0.00 0.00 0.00
-4.4: 0.05 0.00 0.00 0.00 0.00 0.00 0.00
-4.2: 0.11 0.00 0.01 0.01 0.01 0.00 0.01
-4.0: 0.23 0.00 0.03 0.01 0.02 0.00 0.03
-3.8: 0.31 0.00 0.04 0.02 0.02 0.00 0.05
-3.6: 0.35 0.00 0.05 0.02 0.02 0.00 0.06
-3.4: 0.50 0.00 0.06 0.04 0.04 0.01 0.08
-3.2: 0.48 0.00 0.06 0.04 0.04 0.01 0.08
-3.0: 0.44 0.00 0.05 0.04 0.04 0.00 0.07
-2.8: 0.40 0.00 0.04 0.04 0.05 0.00 0.07
-2.6: 0.50 0.00 0.04 0.05 0.07 0.00 0.09
-2.4: 0.57 0.00 0.04 0.06 0.08 0.00 0.10
-2.2: 0.59 0.00 0.03 0.06 0.10 0.00 0.11
-2.0: 0.63 0.00 0.03 0.07 0.12 0.00 0.12
-1.8: 0.68 0.00 0.02 0.08 0.13 0.00 0.13
-1.6: 0.70 0.00 0.02 0.08 0.15 0.00 0.12
-1.4: 0.71 0.00 0.03 0.09 0.15 0.00 0.10
-1.2: 0.75 0.00 0.03 0.10 0.18 0.00 0.07
-1.0: 0.76 0.00 0.03 0.10 0.21 0.00 0.06
-0.8: 0.80 0.00 0.03 0.10 0.24 0.00 0.05
-0.6: 0.96 0.00 0.02 0.13 0.32 0.00 0.04
-0.4: 1.10 0.00 0.02 0.14 0.40 0.00 0.03
-0.2: 1.05 0.00 0.01 0.12 0.43 0.00 0.03
0.0: 0.78 0.00 0.01 0.07 0.34 0.00 0.02
0.2: 0.67 0.00 0.01 0.06 0.30 0.00 0.02
0.4: 0.80 0.00 0.01 0.07 0.38 0.00 0.02
0.6: 0.98 0.00 0.02 0.08 0.49 0.00 0.02
0.8: 1.05 0.00 0.02 0.09 0.54 0.00 0.02
1.0: 0.98 0.00 0.01 0.08 0.52 0.00 0.02
1.2: 1.05 0.00 0.02 0.08 0.57 0.00 0.02
1.4: 1.11 0.00 0.02 0.09 0.60 0.00 0.02
1.6: 0.96 0.00 0.01 0.08 0.53 0.00 0.02
1.8: 0.92 0.00 0.01 0.07 0.53 0.00 0.02
2.0: 0.93 0.00 0.01 0.07 0.54 0.00 0.02

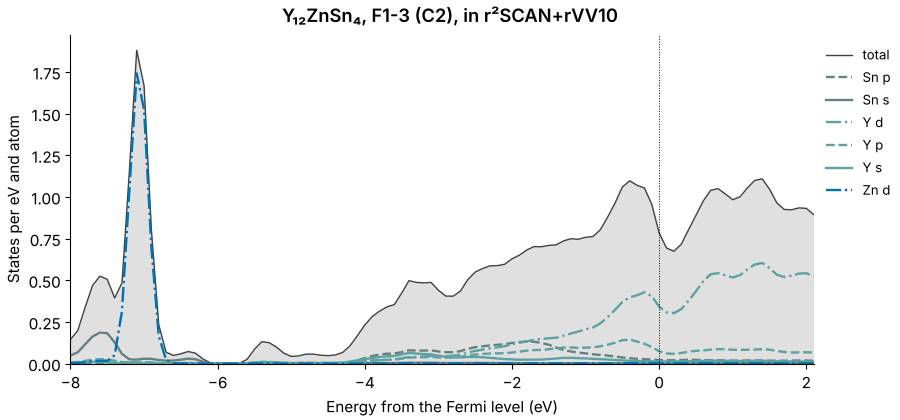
Density of states of F1-3, smeared by 0.1 eV. It is a metal. No bands along a path were calculated for this cell of 34 atoms.

F1-5, an ordering of polymorph F1, has 34 atoms in the cell that was calculated.
Its relaxation, from the learned potential's structure, with the volume in Å³/atom, the pressure in GPa, the largest force in eV/Å and the energy in meV/atom above the last step's:
28.345 +0.81 0.146 +1.66
28.915 -0.30 0.138 +0.91
28.735 +0.02 0.034 0.00
Relaxed:
C2; a 13.985, b 9.721, c 8.146, α 90.0, β 118.1, γ 90.0
Y 4c 0.705 0.806 0.263
Y 4c 0.446 0.180 0.268
Y 4c 0.553 0.817 0.738
Y 4c 0.922 0.001 0.615
Y 4c 0.711 0.193 0.277
Y 4c 0.192 0.004 0.986
Zn 2a 0.500 0.650 0.000
Sn 4c 0.321 0.998 0.434
Sn 2a 0.500 0.998 0.000
Sn 2a 0.500 0.350 0.000
Y has 11 to 13 neighbours at 3.04–4.24 Å (uncounted ones from 3.50); Zn has 9 neighbours at 2.92–3.16 Å; Sn has 8 to 10 neighbours at 2.92–3.50 Å (uncounted ones from 3.38, among them Sn).

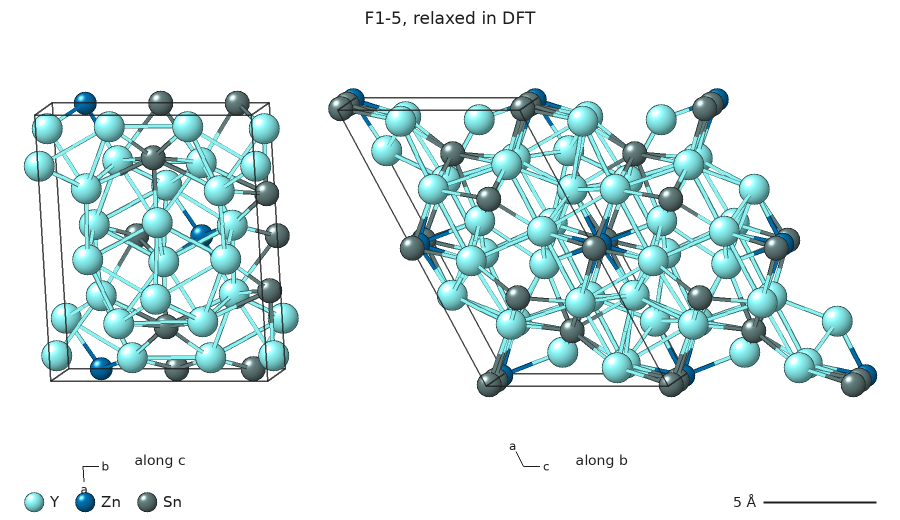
F1-5, relaxed in DFT, seen along c (left) and along b (right), with its conventional cell outlined.

Volume 28.73 Å³/atom. Energy +10.7 meV/atom above DFT's lowest, where the learned potential had +11.2 above its own lowest of these.
On the final k-mesh, 5×4×3, the largest force is 0.041 eV/Å.
It is a metal, with 0.823 states per eV and atom at the Fermi level, whose weight in the atoms' spheres is 70% Y d, 16% Y p and 5% Sn p.
The relaxation and the bands in r²SCAN+rVV10 took 12194 s on 16 CPU cores (AMD EPYC).
The density of states per eV and atom, smeared by 0.1 eV, against the energy in eV from the Fermi level. An orbital's share counts only what lies in the atoms' spheres. Energies with no states are left out. Columns: total, Zn d, Y s, Y p, Y d, Sn s, Sn p.
-8.0: 0.14 0.01 0.00 0.01 0.00 0.05 0.00
-7.8: 0.47 0.02 0.01 0.02 0.01 0.16 0.00
-7.6: 0.52 0.02 0.01 0.03 0.02 0.18 0.00
-7.4: 0.47 0.05 0.01 0.02 0.02 0.16 0.00
-7.2: 0.54 0.38 0.00 0.01 0.01 0.05 0.00
-7.0: 2.09 1.94 0.00 0.01 0.01 0.02 0.00
-6.8: 0.49 0.40 0.00 0.00 0.00 0.02 0.00
-6.6: 0.01 0.01 0.00 0.00 0.00 0.00 0.00
-5.2: 0.07 0.00 0.00 0.00 0.00 0.00 0.01
-5.0: 0.17 0.00 0.01 0.01 0.01 0.00 0.01
-4.8: 0.14 0.00 0.01 0.01 0.01 0.01 0.01
-4.6: 0.13 0.00 0.01 0.01 0.01 0.01 0.01
-4.4: 0.06 0.00 0.00 0.00 0.01 0.00 0.00
-4.2: 0.04 0.00 0.01 0.00 0.00 0.00 0.01
-4.0: 0.11 0.00 0.02 0.01 0.00 0.00 0.01
-3.8: 0.25 0.00 0.04 0.02 0.01 0.00 0.04
-3.6: 0.46 0.00 0.06 0.03 0.03 0.00 0.08
-3.4: 0.47 0.00 0.06 0.03 0.04 0.00 0.08
-3.2: 0.51 0.00 0.06 0.04 0.05 0.00 0.08
-3.0: 0.47 0.00 0.05 0.04 0.05 0.00 0.08
-2.8: 0.47 0.00 0.04 0.04 0.06 0.00 0.08
-2.6: 0.52 0.00 0.04 0.05 0.07 0.00 0.09
-2.4: 0.63 0.00 0.04 0.06 0.10 0.00 0.12
-2.2: 0.66 0.00 0.03 0.07 0.11 0.00 0.13
-2.0: 0.56 0.00 0.02 0.06 0.10 0.00 0.12
-1.8: 0.45 0.00 0.01 0.05 0.09 0.00 0.09
-1.6: 0.57 0.00 0.02 0.07 0.12 0.00 0.09
-1.4: 0.78 0.00 0.04 0.10 0.17 0.00 0.09
-1.2: 0.80 0.00 0.04 0.10 0.20 0.00 0.08
-1.0: 0.84 0.00 0.03 0.10 0.23 0.00 0.07
-0.8: 0.79 0.00 0.02 0.10 0.23 0.00 0.06
-0.6: 1.00 0.00 0.02 0.14 0.33 0.00 0.05
-0.4: 1.16 0.00 0.02 0.15 0.42 0.00 0.04
-0.2: 0.98 0.00 0.01 0.11 0.39 0.00 0.03
0.0: 0.81 0.00 0.01 0.08 0.35 0.00 0.03
0.2: 0.71 0.00 0.01 0.06 0.32 0.00 0.02
0.4: 0.89 0.00 0.01 0.08 0.42 0.00 0.03
0.6: 1.07 0.00 0.02 0.08 0.54 0.00 0.03
0.8: 1.01 0.00 0.02 0.08 0.53 0.00 0.02
1.0: 0.95 0.00 0.01 0.08 0.50 0.00 0.02
1.2: 1.05 0.00 0.02 0.09 0.56 0.00 0.02
1.4: 1.09 0.00 0.01 0.09 0.60 0.00 0.02
1.6: 0.89 0.00 0.01 0.07 0.49 0.00 0.02
1.8: 0.90 0.00 0.01 0.06 0.51 0.00 0.02
2.0: 0.89 0.00 0.01 0.07 0.52 0.00 0.02

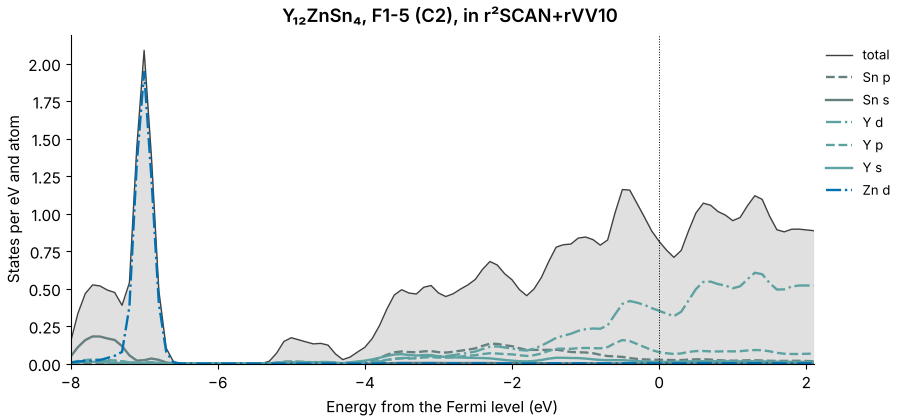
Density of states of F1-5, smeared by 0.1 eV. It is a metal. No bands along a path were calculated for this cell of 34 atoms.

F1-SQS, a special quasirandom structure of polymorph F1, has 34 atoms in the cell that was calculated.
Its relaxation, from the learned potential's structure, with the volume in Å³/atom, the pressure in GPa, the largest force in eV/Å and the energy in meV/atom above the last step's:
28.433 +0.84 0.168 +2.15
29.006 -0.26 0.164 +1.50
28.824 -0.01 0.055 +0.09
28.814 -0.03 0.025 0.00
Relaxed:
P1; a 9.257, b 9.261, c 13.853, α 92.9, β 108.5, γ 116.7
Y 0.905 0.559 0.073
Y 0.481 0.329 0.426
Y 0.256 0.188 0.816
Y 0.736 0.317 0.689
Y 0.920 0.195 0.115
Y 0.620 0.543 0.810
Y 0.503 0.173 0.071
Y 0.095 0.945 0.423
Y 0.194 0.002 0.195
Y 0.372 0.960 0.689
Y 0.081 0.306 0.386
Y 0.809 0.492 0.299
Y 0.900 0.053 0.571
Y 0.477 0.831 0.929
Y 0.271 0.684 0.305
Y 0.732 0.809 0.187
Y 0.919 0.694 0.613
Y 0.622 0.042 0.306
Y 0.520 0.671 0.574
Y 0.104 0.444 0.932
Y 0.191 0.510 0.700
Y 0.370 0.438 0.182
Y 0.076 0.805 0.884
Y 0.807 0.997 0.801
Zn 0.318 0.784 0.102
Zn 0.143 0.145 0.998
Sn 0.843 0.342 0.498
Sn 0.317 0.282 0.604
Sn 0.676 0.219 0.896
Sn 0.498 0.999 0.498
Sn 0.160 0.659 0.498
Sn 0.846 0.850 0.998
Sn 0.676 0.712 0.393
Sn 0.494 0.501 0.998
Y has 11 to 13 neighbours at 3.01–4.24 Å (uncounted ones from 3.47); Zn has 9 or 10 neighbours at 2.87–3.62 Å (uncounted ones from 3.44); Sn has 8 to 10 neighbours at 2.87–3.56 Å (uncounted ones from 3.29).

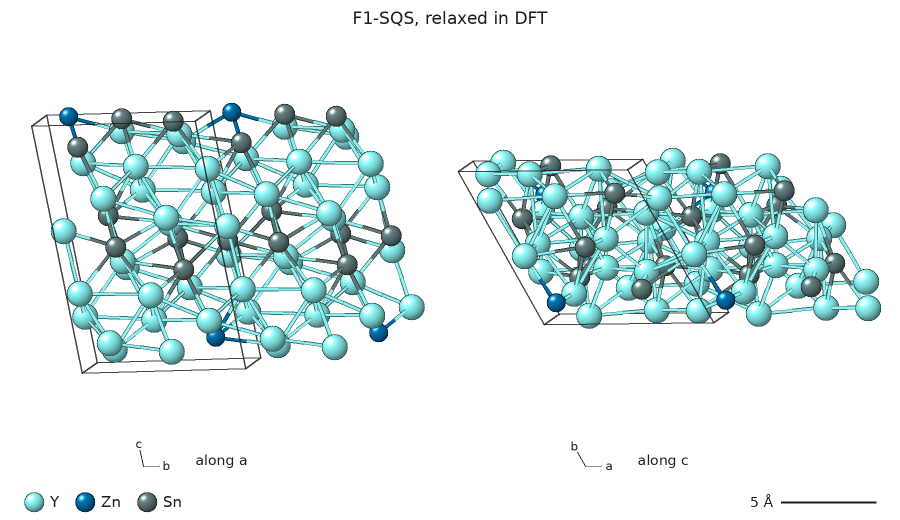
F1-SQS, relaxed in DFT, seen along a (left) and along c (right), with its conventional cell outlined.

Volume 28.81 Å³/atom. Energy +23.2 meV/atom above DFT's lowest, where the learned potential had +23.7 above its own lowest of these.
On the final k-mesh, 5×4×3, the largest force is 0.044 eV/Å.
It is a metal, with 0.797 states per eV and atom at the Fermi level, whose weight in the atoms' spheres is 70% Y d, 16% Y p and 5% Sn p.
The relaxation and the bands in r²SCAN+rVV10 took 18180 s on 16 CPU cores (AMD EPYC).
The density of states per eV and atom, smeared by 0.1 eV, against the energy in eV from the Fermi level. An orbital's share counts only what lies in the atoms' spheres. Energies with no states are left out. Columns: total, Zn d, Y s, Y p, Y d, Sn s, Sn p.
-8.0: 0.12 0.00 0.00 0.01 0.00 0.04 0.00
-7.8: 0.31 0.01 0.01 0.02 0.01 0.11 0.00
-7.6: 0.48 0.02 0.01 0.02 0.02 0.17 0.00
-7.4: 0.39 0.02 0.01 0.02 0.02 0.14 0.00
-7.2: 0.43 0.34 0.00 0.00 0.00 0.03 0.00
-7.0: 1.21 1.08 0.00 0.01 0.01 0.03 0.00
-6.8: 1.33 1.21 0.00 0.01 0.01 0.02 0.00
-6.6: 0.19 0.14 0.00 0.00 0.00 0.02 0.00
-6.4: 0.07 0.00 0.00 0.00 0.00 0.03 0.00
-6.2: 0.03 0.00 0.00 0.00 0.00 0.01 0.00
-5.2: 0.07 0.00 0.01 0.00 0.00 0.00 0.00
-5.0: 0.14 0.00 0.01 0.01 0.01 0.00 0.01
-4.8: 0.20 0.00 0.01 0.01 0.01 0.00 0.01
-4.6: 0.14 0.00 0.01 0.01 0.01 0.00 0.01
-4.4: 0.05 0.00 0.00 0.00 0.00 0.00 0.00
-4.2: 0.04 0.00 0.01 0.00 0.00 0.00 0.01
-4.0: 0.17 0.00 0.02 0.01 0.01 0.00 0.03
-3.8: 0.31 0.00 0.04 0.02 0.02 0.00 0.06
-3.6: 0.37 0.00 0.05 0.03 0.03 0.00 0.06
-3.4: 0.49 0.00 0.06 0.04 0.04 0.00 0.08
-3.2: 0.47 0.00 0.05 0.04 0.04 0.01 0.08
-3.0: 0.47 0.00 0.05 0.04 0.05 0.00 0.08
-2.8: 0.44 0.00 0.04 0.04 0.05 0.00 0.07
-2.6: 0.49 0.00 0.04 0.05 0.06 0.00 0.09
-2.4: 0.56 0.00 0.04 0.06 0.08 0.00 0.10
-2.2: 0.59 0.00 0.03 0.06 0.10 0.00 0.11
-2.0: 0.60 0.00 0.03 0.06 0.11 0.00 0.11
-1.8: 0.58 0.00 0.02 0.06 0.12 0.00 0.11
-1.6: 0.70 0.00 0.03 0.08 0.14 0.00 0.11
-1.4: 0.73 0.00 0.03 0.09 0.16 0.00 0.09
-1.2: 0.72 0.00 0.03 0.09 0.18 0.00 0.07
-1.0: 0.79 0.00 0.03 0.10 0.21 0.00 0.07
-0.8: 0.86 0.00 0.03 0.11 0.26 0.00 0.05
-0.6: 1.01 0.00 0.02 0.13 0.33 0.00 0.05
-0.4: 1.11 0.00 0.02 0.15 0.40 0.00 0.03
-0.2: 1.04 0.00 0.01 0.12 0.41 0.00 0.03
0.0: 0.75 0.00 0.01 0.07 0.32 0.00 0.02
0.2: 0.71 0.00 0.01 0.06 0.32 0.00 0.02
0.4: 0.85 0.00 0.01 0.07 0.40 0.00 0.03
0.6: 1.09 0.00 0.02 0.09 0.55 0.00 0.03
0.8: 1.01 0.00 0.02 0.08 0.53 0.00 0.02
1.0: 0.99 0.00 0.02 0.08 0.52 0.00 0.02
1.2: 1.05 0.00 0.02 0.08 0.56 0.00 0.02
1.4: 1.04 0.00 0.01 0.08 0.57 0.00 0.02
1.6: 0.92 0.00 0.01 0.07 0.51 0.00 0.02
1.8: 0.92 0.00 0.01 0.07 0.53 0.00 0.02
2.0: 0.90 0.00 0.01 0.07 0.53 0.00 0.02

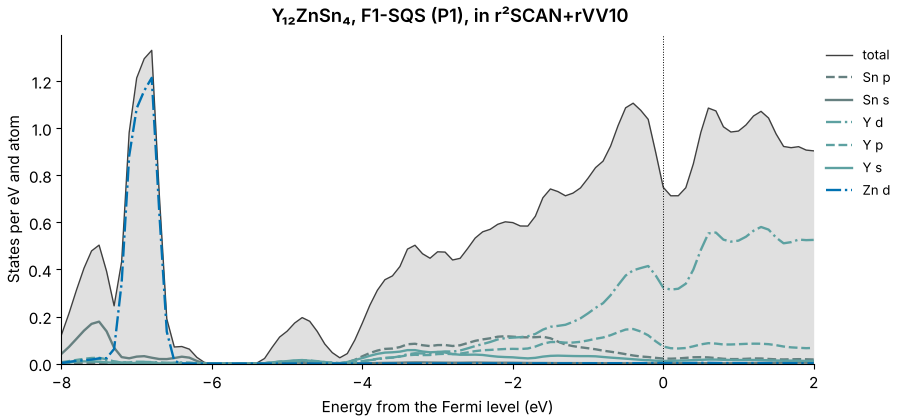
Density of states of F1-SQS, smeared by 0.1 eV. It is a metal. No bands along a path were calculated for this cell of 34 atoms.

F2-1, one ordering of polymorph F2, has 34 atoms in the cell that was calculated.
Its relaxation, from the learned potential's structure, with the volume in Å³/atom, the pressure in GPa, the largest force in eV/Å and the energy in meV/atom above the last step's:
28.660 +0.89 0.172 +3.97
29.237 -0.21 0.175 +2.24
29.250 -0.18 0.135 +0.77
29.142 +0.05 0.133 +0.30
29.138 +0.09 0.089 +0.14
29.209 -0.06 0.085 +0.11
29.183 -0.06 0.019 +0.03
29.160 +0.05 0.020 0.00
Relaxed:
Cm; a 20.689, b 9.225, c 14.645, α 90.0, β 134.8, γ 90.0
Y 4b 0.745 0.753 0.494
Y 2a 0.441 0.000 0.693
Y 2a 0.441 0.500 0.689
Y 2a 0.549 0.500 0.295
Y 2a 0.545 0.000 0.295
Y 2a 0.743 0.500 0.691
Y 2a 0.747 0.000 0.696
Y 2a 0.244 0.500 0.291
Y 4b 0.371 0.204 0.248
Y 2a 0.507 0.000 0.514
Y 2a 0.484 0.500 0.469
Y 2a 0.506 0.500 0.993
Y 2a 0.983 0.500 0.994
Y 2a 0.299 0.500 0.099
Y 2a 0.791 0.500 0.992
Y 4b 0.870 0.797 0.992
Y 4b 0.618 0.288 0.744
Y 4b 0.622 0.788 0.994
Y 2a 0.249 0.000 0.303
Zn 2a 0.629 0.500 0.936
Zn 2a 0.679 0.000 0.827
Sn 4b 0.396 0.751 0.498
Sn 4b 0.098 0.250 0.196
Sn 4b 0.895 0.748 0.792
Sn 4b 0.597 0.251 0.496
Y has 8 to 15 neighbours at 2.82–4.24 Å (uncounted ones from 3.33); Zn has 5 or 7 neighbours at 2.82–3.30 Å (uncounted ones from 3.39); Sn has 9 neighbours at 3.07–3.39 Å.

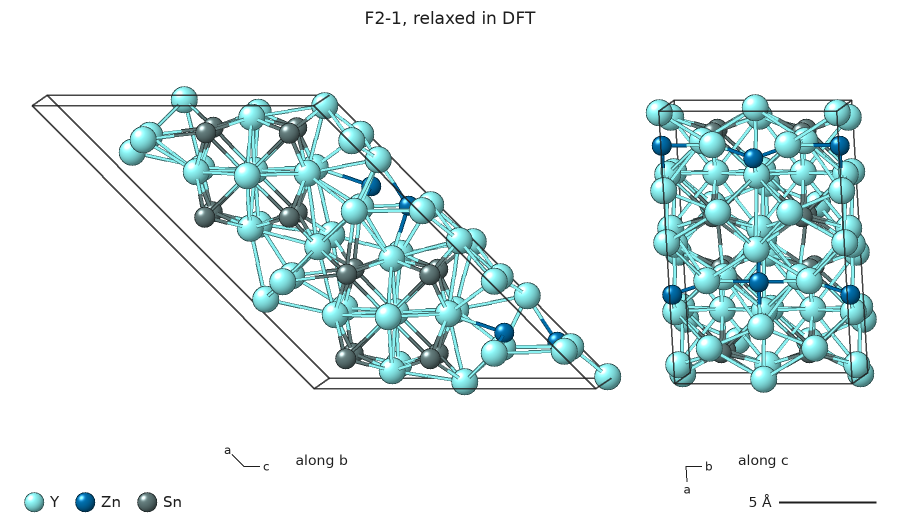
F2-1, relaxed in DFT, seen along b (left) and along c (right), with its conventional cell outlined.

Volume 29.16 Å³/atom. Energy +6.4 meV/atom above DFT's lowest, where the learned potential had +9.7 above its own lowest of these.
On the final k-mesh, 4×3×3, the largest force is 0.025 eV/Å.
It is a metal, with 0.883 states per eV and atom at the Fermi level, whose weight in the atoms' spheres is 67% Y d, 21% Y p and 4% Sn p.
The relaxation and the bands in r²SCAN+rVV10 took 18780 s on 16 CPU cores (AMD EPYC).
The density of states per eV and atom, smeared by 0.1 eV, against the energy in eV from the Fermi level. An orbital's share counts only what lies in the atoms' spheres. Energies with no states are left out. Columns: total, Zn s, Zn d, Y s, Y p, Y d, Sn s, Sn p.
-8.0: 0.24 0.00 0.00 0.01 0.01 0.00 0.08 0.00
-7.8: 0.28 0.00 0.00 0.01 0.01 0.01 0.10 0.00
-7.6: 0.37 0.00 0.00 0.01 0.02 0.01 0.13 0.00
-7.4: 0.88 0.00 0.28 0.01 0.04 0.02 0.23 0.00
-7.2: 2.44 0.00 1.81 0.00 0.03 0.04 0.22 0.00
-7.0: 0.82 0.00 0.72 0.00 0.01 0.01 0.03 0.00
-6.8: 0.01 0.00 0.01 0.00 0.00 0.00 0.00 0.00
-5.4: 0.01 0.00 0.00 0.00 0.00 0.00 0.00 0.00
-5.2: 0.10 0.02 0.00 0.01 0.01 0.00 0.00 0.00
-5.0: 0.15 0.04 0.00 0.01 0.01 0.01 0.00 0.00
-4.8: 0.17 0.05 0.00 0.01 0.01 0.01 0.00 0.00
-4.6: 0.16 0.04 0.00 0.01 0.01 0.01 0.00 0.00
-4.4: 0.01 0.00 0.00 0.00 0.00 0.00 0.00 0.00
-4.0: 0.03 0.00 0.00 0.00 0.00 0.00 0.00 0.00
-3.8: 0.16 0.00 0.00 0.02 0.01 0.01 0.00 0.03
-3.6: 0.35 0.01 0.00 0.05 0.02 0.03 0.00 0.05
-3.4: 0.43 0.00 0.00 0.05 0.03 0.04 0.00 0.07
-3.2: 0.53 0.00 0.00 0.06 0.04 0.05 0.00 0.09
-3.0: 0.57 0.00 0.00 0.06 0.05 0.06 0.01 0.09
-2.8: 0.63 0.00 0.00 0.06 0.05 0.07 0.01 0.10
-2.6: 0.47 0.00 0.00 0.04 0.04 0.06 0.01 0.07
-2.4: 0.36 0.00 0.00 0.03 0.04 0.05 0.00 0.06
-2.2: 0.44 0.00 0.00 0.03 0.06 0.06 0.00 0.08
-2.0: 0.67 0.00 0.00 0.03 0.08 0.11 0.00 0.13
-1.8: 0.79 0.00 0.00 0.03 0.08 0.16 0.00 0.15
-1.6: 0.95 0.00 0.00 0.03 0.10 0.20 0.00 0.17
-1.4: 0.71 0.00 0.00 0.03 0.08 0.16 0.00 0.11
-1.2: 0.72 0.00 0.00 0.02 0.09 0.18 0.00 0.10
-1.0: 1.01 0.00 0.00 0.02 0.12 0.28 0.00 0.12
-0.8: 0.91 0.00 0.00 0.03 0.11 0.28 0.00 0.07
-0.6: 0.92 0.00 0.00 0.02 0.11 0.31 0.00 0.06
-0.4: 0.86 0.00 0.00 0.02 0.10 0.32 0.00 0.04
-0.2: 0.95 0.00 0.00 0.02 0.12 0.36 0.00 0.03
0.0: 0.91 0.00 0.00 0.02 0.12 0.37 0.00 0.02
0.2: 0.73 0.00 0.00 0.01 0.08 0.33 0.00 0.01
0.4: 1.00 0.00 0.00 0.01 0.10 0.48 0.00 0.01
0.6: 1.24 0.00 0.00 0.01 0.10 0.63 0.00 0.02
0.8: 1.15 0.00 0.00 0.01 0.10 0.59 0.00 0.02
1.0: 0.84 0.00 0.00 0.01 0.07 0.44 0.00 0.01
1.2: 0.82 0.00 0.00 0.01 0.06 0.45 0.00 0.01
1.4: 0.83 0.00 0.00 0.01 0.06 0.46 0.00 0.01
1.6: 0.80 0.00 0.00 0.01 0.06 0.45 0.00 0.01
1.8: 0.75 0.00 0.00 0.01 0.05 0.44 0.00 0.01
2.0: 0.70 0.00 0.00 0.01 0.04 0.41 0.00 0.01
2.2: 0.76 0.00 0.00 0.01 0.04 0.46 0.00 0.01

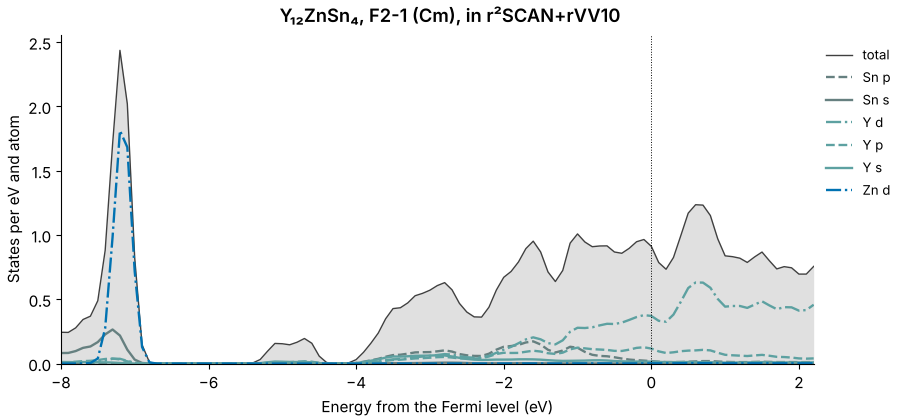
Density of states of F2-1, smeared by 0.1 eV. It is a metal. No bands along a path were calculated for this cell of 34 atoms.

F2-2, an ordering of polymorph F2, has 34 atoms in the cell that was calculated.
Its relaxation, from the learned potential's structure, with the volume in Å³/atom, the pressure in GPa, the largest force in eV/Å and the energy in meV/atom above the last step's:
28.647 +0.89 0.175 +4.51
29.223 -0.23 0.173 +3.15
29.212 -0.21 0.128 +1.41
29.219 -0.15 0.127 +0.56
29.133 +0.07 0.064 +0.08
29.163 +0.07 0.200 +0.34
29.177 0.00 0.047 +0.04
29.190 +0.04 0.025 0.00
Relaxed:
Cm; a 20.696, b 9.229, c 14.649, α 90.0, β 134.8, γ 90.0
Y 2a 0.304 0.500 0.613
Y 4b 0.750 0.755 0.008
Y 2a 0.254 0.000 0.817
Y 2a 0.249 0.500 0.804
Y 2a 0.748 0.500 0.204
Y 2a 0.751 0.000 0.210
Y 2a 0.945 0.500 0.206
Y 2a 0.947 0.000 0.204
Y 2a 0.050 0.500 0.809
Y 4b 0.875 0.203 0.507
Y 2a 0.011 0.000 0.507
Y 2a 0.988 0.500 0.507
Y 2a 0.489 0.500 0.982
Y 2a 0.011 0.500 0.027
Y 2a 0.796 0.500 0.505
Y 4b 0.123 0.788 0.258
Y 4b 0.127 0.288 0.507
Y 4b 0.375 0.796 0.762
Y 2a 0.054 0.000 0.809
Zn 2a 0.134 0.000 0.452
Zn 2a 0.683 0.000 0.340
Sn 4b 0.103 0.750 0.709
Sn 4b 0.602 0.749 0.009
Sn 4b 0.901 0.749 0.012
Sn 4b 0.899 0.252 0.305
Y has 8 to 15 neighbours at 2.82–4.25 Å (uncounted ones from 3.33); Zn has 5 or 7 neighbours at 2.82–3.32 Å (uncounted ones from 3.41); Sn has 9 neighbours at 3.08–3.39 Å.

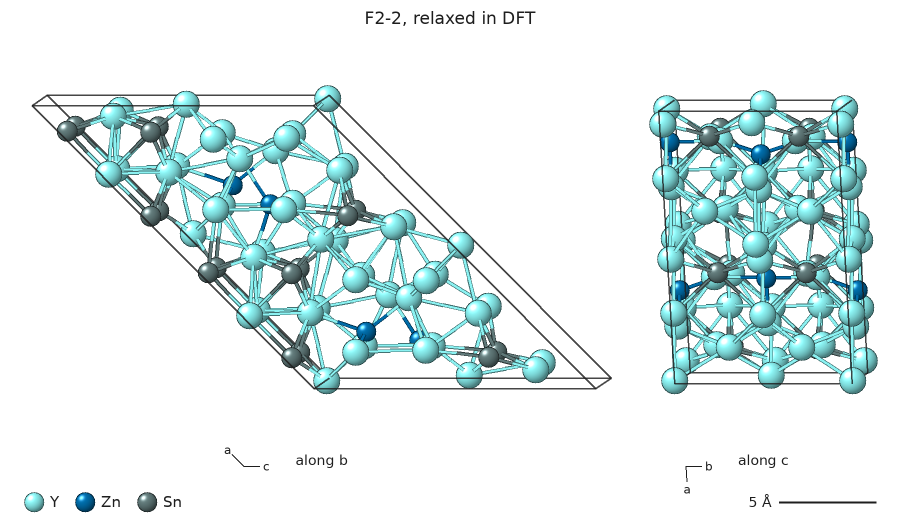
F2-2, relaxed in DFT, seen along b (left) and along c (right), with its conventional cell outlined.

Volume 29.19 Å³/atom. Energy +6.4 meV/atom above DFT's lowest, where the learned potential had +9.7 above its own lowest of these.
On the final k-mesh, 4×3×3, the largest force is 0.026 eV/Å.
It is a metal, with 0.885 states per eV and atom at the Fermi level, whose weight in the atoms' spheres is 67% Y d, 21% Y p and 4% Sn p.
The relaxation and the bands in r²SCAN+rVV10 took 17109 s on 16 CPU cores (AMD EPYC).
The density of states per eV and atom, smeared by 0.1 eV, against the energy in eV from the Fermi level. An orbital's share counts only what lies in the atoms' spheres. Energies with no states are left out. Columns: total, Zn s, Zn d, Y s, Y p, Y d, Sn s, Sn p.
-8.0: 0.24 0.00 0.00 0.01 0.01 0.00 0.08 0.00
-7.8: 0.28 0.00 0.00 0.01 0.01 0.01 0.10 0.00
-7.6: 0.37 0.00 0.00 0.01 0.02 0.01 0.13 0.00
-7.4: 0.89 0.00 0.28 0.01 0.04 0.02 0.23 0.00
-7.2: 2.42 0.00 1.80 0.00 0.03 0.04 0.22 0.00
-7.0: 0.83 0.00 0.73 0.00 0.01 0.01 0.03 0.00
-6.8: 0.01 0.00 0.01 0.00 0.00 0.00 0.00 0.00
-5.2: 0.09 0.02 0.00 0.01 0.01 0.00 0.00 0.00
-5.0: 0.16 0.04 0.00 0.01 0.01 0.01 0.00 0.00
-4.8: 0.17 0.04 0.00 0.01 0.01 0.01 0.00 0.00
-4.6: 0.16 0.05 0.00 0.01 0.01 0.01 0.00 0.00
-4.4: 0.01 0.00 0.00 0.00 0.00 0.00 0.00 0.00
-4.0: 0.03 0.00 0.00 0.00 0.00 0.00 0.00 0.00
-3.8: 0.16 0.00 0.00 0.02 0.01 0.01 0.00 0.03
-3.6: 0.35 0.01 0.00 0.05 0.02 0.03 0.00 0.05
-3.4: 0.43 0.00 0.00 0.05 0.03 0.04 0.00 0.07
-3.2: 0.53 0.00 0.00 0.06 0.04 0.05 0.00 0.09
-3.0: 0.57 0.00 0.00 0.06 0.05 0.06 0.01 0.09
-2.8: 0.63 0.00 0.00 0.06 0.05 0.07 0.01 0.10
-2.6: 0.47 0.00 0.00 0.04 0.04 0.06 0.01 0.07
-2.4: 0.36 0.00 0.00 0.03 0.04 0.05 0.00 0.06
-2.2: 0.44 0.00 0.00 0.03 0.06 0.06 0.00 0.08
-2.0: 0.67 0.00 0.00 0.03 0.08 0.11 0.00 0.13
-1.8: 0.79 0.00 0.00 0.03 0.08 0.16 0.00 0.15
-1.6: 0.95 0.00 0.00 0.03 0.10 0.20 0.00 0.17
-1.4: 0.71 0.00 0.00 0.03 0.08 0.16 0.00 0.11
-1.2: 0.73 0.00 0.00 0.02 0.09 0.18 0.00 0.10
-1.0: 1.01 0.00 0.00 0.02 0.12 0.28 0.00 0.12
-0.8: 0.91 0.00 0.00 0.03 0.11 0.28 0.00 0.07
-0.6: 0.92 0.00 0.00 0.02 0.11 0.31 0.00 0.06
-0.4: 0.86 0.00 0.00 0.02 0.10 0.32 0.00 0.04
-0.2: 0.95 0.00 0.00 0.02 0.12 0.36 0.00 0.03
0.0: 0.91 0.00 0.00 0.02 0.12 0.37 0.00 0.02
0.2: 0.74 0.00 0.00 0.01 0.08 0.33 0.00 0.01
0.4: 0.99 0.00 0.00 0.01 0.10 0.48 0.00 0.01
0.6: 1.23 0.00 0.00 0.01 0.10 0.63 0.00 0.02
0.8: 1.16 0.00 0.00 0.01 0.10 0.59 0.00 0.02
1.0: 0.84 0.00 0.00 0.01 0.07 0.44 0.00 0.01
1.2: 0.82 0.00 0.00 0.01 0.06 0.45 0.00 0.01
1.4: 0.83 0.00 0.00 0.01 0.06 0.46 0.00 0.01
1.6: 0.79 0.00 0.00 0.01 0.06 0.45 0.00 0.01
1.8: 0.75 0.00 0.00 0.01 0.05 0.44 0.00 0.01
2.0: 0.69 0.00 0.00 0.01 0.04 0.41 0.00 0.01
2.2: 0.75 0.00 0.00 0.01 0.04 0.45 0.00 0.01

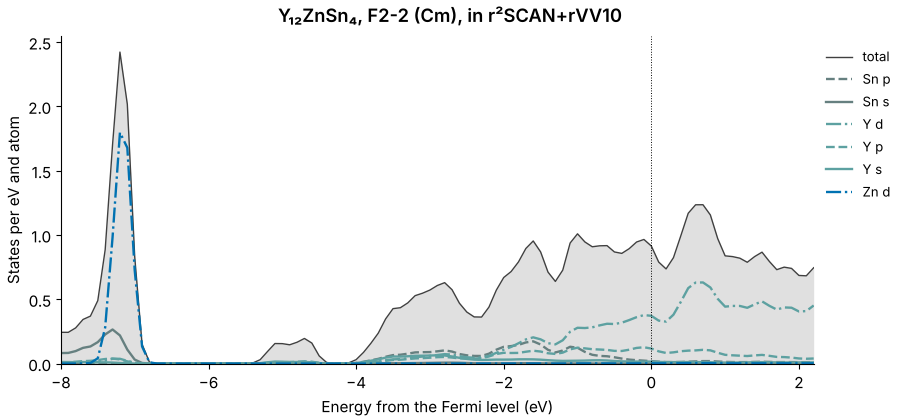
Density of states of F2-2, smeared by 0.1 eV. It is a metal. No bands along a path were calculated for this cell of 34 atoms.
